# Adsorption of small molecules: Ca2GaBr3O10, polymorph S15

The nominal charges in Ca2GaBr3O10 are Ca +2, Ga +1, Br +5 and O -2.

## Set-up

The slabs are cut from polymorph S15, as DFT relaxed it. Its indices are those of the surface energies.

The adsorption energy is E = E_both − E_slab − E_molecule, which is negative where the molecule binds. It bears on how the crystal takes to air, and on its use as a sensor or a catalyst.

The face is (010), on its best cut. It is the upper side of the (010) slab, whose other side differs and isn't searched. It is in a slab of 64 atoms whose surface cell is 8.40 by 14.84 Å at 85.3°, with one molecule in it. The sites are searched in PET-MAD, an open machine-learned potential trained on r²SCAN, with the D3 dispersion correction added. In each try the molecule is turned at random, lowered at a random place until it touches, and relaxed together with 14 of the slab's atoms. Those over 4 Å under the top are held. So are the magnetic atoms and their nearest neighbours, out to 1.15 times each one's shortest distance, where PET-OMat had relaxed them, since PET-MAD has no spin. Any binding to them is therefore unsure, in either direction. Water is also started split, as OH and H. A molecule counts as split if its own bonds have changed. After each try the molecule is taken away and the face relaxed again. If that lies over 0.05 eV under the clean face, the molecule has also set off a change of the face, and E_slab is the changed face's energy. A try doesn't count if it gains over 6 eV, if it only swaps an H with the slab, or if the molecule or a piece of it ends over 4.5 Å from the slab.

## The search

PET-MAD returned −326.0623 eV for the clean slab, and the following for the molecules alone.

| Molecule | Energy (eV) | Bonds (Å) |
| --- | --- | --- |
| H₂O | −15.3019 | O–H 0.96, O–H 0.96 |
| CO₂ | −24.7570 | C–O 1.16, C–O 1.16 |
| CO | −16.0395 | O–C 1.13 |
| NH₃ | −20.7768 | N–H 1.01, N–H 1.01, N–H 1.01 |

### H₂O

The contacts are the shortest distance from each of the molecule's elements to the slab, and name the molecule's atom first. The height is its mean above the face's outermost atom.

| Started | Ended | Energy (eV) | E_slab (eV) | Adsorption energy (eV) | Its bonds (Å) | Closest contacts (Å) | Height (Å) | Face's largest move (Å) | Counts |
| --- | --- | --- | --- | --- | --- | --- | --- | --- | --- |
| whole | split | −343.5107 | −326.0623 | −2.146 | O–H 0.96 | H–O 0.96, O–Ga 2.10 | −0.65 | 1.07 | yes |
| split | split | −343.5106 | −326.0623 | −2.146 | O–H 0.96 | H–O 0.96, O–Ga 2.10 | −0.62 | 1.08 | yes |
| whole | whole | −342.4402 | −326.0623 | −1.076 | O–H 0.96, O–H 1.01 | H–O 1.62, O–Ca 2.41 | 1.46 | 0.18 | yes |
| whole | whole | −342.3998 | −326.0623 | −1.036 | O–H 0.96, O–H 1.01 | H–O 1.62, O–Ca 2.42 | 1.85 | 0.40 | yes |
| whole | whole | −342.3934 | −326.0623 | −1.029 | O–H 0.96, O–H 0.98 | H–Br 2.30, O–Ca 2.39 | −0.69 | 0.55 | yes |
| whole | whole | −342.3909 | −326.0623 | −1.027 | O–H 0.96, O–H 1.01 | H–O 1.65, O–Ca 2.42 | 1.77 | 0.77 | yes |
| whole | whole | −342.3478 | −326.0623 | −0.984 | O–H 0.96, O–H 0.98 | H–Br 2.27, O–Ca 2.38 | −0.88 | 0.62 | yes |
| whole | whole | −342.3458 | −326.0623 | −0.982 | O–H 0.96, O–H 0.98 | H–Br 2.30, O–Ca 2.38 | −0.91 | 0.61 | yes |
| whole | whole | −342.2522 | −326.0623 | −0.888 | O–H 0.96, O–H 0.97 | O–Ca 2.44, H–Br 2.68 | −0.20 | 0.18 | yes |
| whole | whole | −342.2514 | −326.0623 | −0.887 | O–H 0.96, O–H 0.97 | O–Ca 2.44, H–Br 2.56 | −0.26 | 0.39 | yes |
| whole | whole | −342.2512 | −326.0623 | −0.887 | O–H 0.96, O–H 0.97 | O–Ca 2.44, H–Br 2.56 | −0.24 | 0.57 | yes |
| whole | whole | −342.2441 | −326.0623 | −0.880 | O–H 0.96, O–H 0.96 | O–Ca 2.43, H–Ca 2.91 | −0.18 | 0.13 | yes |
| split | whole | −342.2032 | −326.0623 | −0.839 | O–H 0.97, O–H 0.97 | H–Br 2.40, O–Ca 2.44 | −0.36 | 0.19 | yes, though still falling |
| split | whole | −342.0977 | −326.0623 | −0.733 | O–H 1.00, O–H 1.00 | H–O 1.80, O–O 2.74 | −0.25 | 1.16 | yes, though still falling |
| whole | whole | −341.7916 | −326.0623 | −0.427 | O–H 0.96, O–H 0.97 | H–Br 2.48, O–O 3.09 | −0.72 | 0.08 | yes |
| whole | whole | −341.7645 | −326.0623 | −0.400 | O–H 0.96, O–H 0.96 | H–Br 2.66, O–Br 3.55 | 2.59 | 0.15 | yes |
| whole | whole | −341.6664 | −326.0623 | −0.302 | O–H 0.96, O–H 0.96 | H–Br 2.60, O–O 3.33 | −0.13 | 0.14 | yes |
| split | split | −341.1225 | −326.0623 | 0.242 | O–H 0.96 | H–O 1.00, O–Ga 1.86 | −2.63 | 2.32 | yes |
| split | split | −340.9358 | −326.0623 | 0.428 | O–H 0.96 | H–Br 1.43, O–Ca 2.26 | −0.31 | 2.20 | yes |
| split | split | −340.8998 | −326.0623 | 0.464 | O–H 0.97 | H–O 0.99, O–O 1.49 | −1.12 | 0.07 | yes |
| split | split | −340.7927 | −326.0623 | 0.572 | O–H 0.96 | H–O 1.01, O–Ca 2.21 | −1.12 | 1.51 | yes |
| split | split | −340.7896 | −326.0623 | 0.575 | O–H 0.97 | H–O 0.98, O–O 1.50 | −2.31 | 0.22 | yes |
| split | split | −340.6137 | −326.0623 | 0.750 | O–H 0.96 | H–O 1.10, O–Ca 2.35 | −1.13 | 1.91 | yes |
| split | split | −340.3352 | −326.0623 | 1.029 | O–H 0.98 | H–O 1.00, O–O 1.62 | −3.13 | 0.21 | yes |
| split | split | −340.3241 | −326.0623 | 1.040 | O–H 0.98 | H–O 0.99, O–O 1.51 | −3.01 | 0.21 | yes |
| split | split | −340.2485 | −326.0623 | 1.116 | O–H 0.96 | H–Br 1.46, O–Ga 1.86 | −2.86 | 2.79 | yes |
| split | split | −340.2257 | −326.0623 | 1.138 | O–H 0.98 | H–O 1.00, O–O 1.51 | −2.21 | 0.39 | yes |
| split | split | −339.7820 | −326.0623 | 1.582 | O–H 0.96 | H–Br 1.45, O–Ca 2.25 | −1.57 | 0.73 | yes |

### CO₂

| Started | Ended | Energy (eV) | E_slab (eV) | Adsorption energy (eV) | Its bonds (Å) | Closest contacts (Å) | Height (Å) | Face's largest move (Å) | Counts |
| --- | --- | --- | --- | --- | --- | --- | --- | --- | --- |
| whole | whole | −351.4713 | −326.0623 | −0.652 | C–O 1.15, C–O 1.17 | O–Ca 2.55, C–Br 3.31 | −0.05 | 0.58 | yes |
| whole | whole | −351.4711 | −326.0623 | −0.652 | C–O 1.15, C–O 1.17 | O–Ca 2.52, C–Br 3.38 | −0.25 | 0.55 | yes |
| whole | whole | −351.4620 | −326.0623 | −0.643 | C–O 1.15, C–O 1.17 | O–Ca 2.50, C–Ca 3.30 | 2.60 | 0.22 | yes |
| whole | whole | −351.4572 | −326.0623 | −0.638 | C–O 1.15, C–O 1.17 | O–Ca 2.48, C–Br 3.45 | 0.07 | 0.81 | yes |
| whole | whole | −351.4559 | −326.0623 | −0.637 | C–O 1.15, C–O 1.17 | O–Ca 2.50, C–O 3.46 | 0.07 | 0.84 | yes |
| whole | whole | −351.4104 | −326.0623 | −0.591 | C–O 1.15, C–O 1.17 | O–Ca 2.49, C–Ca 3.45 | −0.29 | 0.72 | yes |
| whole | whole | −351.4032 | −326.0623 | −0.584 | C–O 1.15, C–O 1.16 | O–Ca 2.52, C–Ca 3.66 | 1.28 | 0.12 | yes |
| whole | whole | −351.3304 | −326.0623 | −0.511 | C–O 1.16, C–O 1.16 | C–O 2.51, O–O 2.81 | 2.06 | 0.35 | yes |
| whole | whole | −351.2292 | −326.0623 | −0.410 | C–O 1.16, C–O 1.17 | C–O 2.68, O–O 2.86 | 1.06 | 0.59 | yes |
| whole | whole | −351.2169 | −326.0623 | −0.398 | C–O 1.16, C–O 1.16 | O–Br 3.75, C–Br 3.91 | 3.51 | 0.21 | yes |
| whole | whole | −351.1958 | −326.0623 | −0.377 | C–O 1.16, C–O 1.16 | O–O 2.90, C–Br 3.44 | 0.59 | 0.37 | yes |
| whole | whole | −351.1349 | −326.0623 | −0.316 | C–O 1.16, C–O 1.16 | O–O 2.96, C–Br 3.47 | 0.15 | 0.23 | yes |
| whole | whole | −351.1152 | −326.0623 | −0.296 | C–O 1.16, C–O 1.16 | O–O 3.00, C–O 3.04 | 0.50 | 0.07 | yes |
| whole | whole | −351.0754 | −326.0623 | −0.256 | C–O 1.16, C–O 1.16 | O–O 3.05, C–O 3.13 | 0.88 | 0.38 | yes |

### CO

| Started | Ended | Energy (eV) | E_slab (eV) | Adsorption energy (eV) | Its bonds (Å) | Closest contacts (Å) | Height (Å) | Face's largest move (Å) | Counts |
| --- | --- | --- | --- | --- | --- | --- | --- | --- | --- |
| whole | whole | −342.6035 | −326.0623 | −0.502 | O–C 1.12 | C–Ca 2.80, O–Ca 3.92 | 0.58 | 0.06 | yes |
| whole | whole | −342.6020 | −326.0623 | −0.500 | O–C 1.12 | C–Ca 2.81, O–Br 3.64 | −0.11 | 0.46 | yes |
| whole | whole | −342.4613 | −326.0623 | −0.360 | O–C 1.14 | C–O 2.51, O–Ca 2.77 | 1.88 | 0.18 | yes, though still falling |
| whole | whole | −342.4589 | −326.0623 | −0.357 | O–C 1.13 | O–Ca 2.72, C–Ca 3.59 | −0.06 | 0.11 | yes |
| whole | whole | −342.4425 | −326.0623 | −0.341 | O–C 1.13 | O–Ca 2.71, C–Br 3.57 | 0.92 | 0.04 | yes |
| whole | whole | −342.4261 | −326.0623 | −0.324 | O–C 1.13 | C–O 2.56, O–O 2.90 | 2.29 | 0.08 | yes |
| whole | whole | −342.3978 | −326.0623 | −0.296 | O–C 1.13 | C–O 2.49, O–O 2.94 | 1.28 | 0.23 | yes |
| whole | whole | −342.3421 | −326.0623 | −0.240 | O–C 1.13 | C–Br 3.52, O–Br 3.79 | 2.99 | 0.14 | yes |
| whole | whole | −342.3415 | −326.0623 | −0.240 | O–C 1.12 | C–O 3.51, O–Br 3.83 | 0.91 | 0.37 | yes |
| whole | whole | −342.3035 | −326.0623 | −0.202 | O–C 1.13 | O–Ca 2.72, C–Br 3.72 | −0.46 | 0.59 | yes |
| whole | whole | −342.2780 | −326.0623 | −0.176 | O–C 1.12 | O–O 3.24, C–O 3.38 | 0.07 | 0.11 | yes |
| whole | whole | −342.2649 | −326.0623 | −0.163 | O–C 1.13 | O–O 3.62, C–Br 3.69 | 0.99 | 0.12 | yes |
| whole | whole | −342.2582 | −326.0623 | −0.156 | O–C 1.13 | C–Br 3.46, O–Br 3.78 | 0.98 | 0.15 | yes |
| whole | whole | −342.1914 | −326.0623 | −0.090 | O–C 1.13 | C–O 2.86, O–O 3.29 | −0.15 | 0.13 | yes, though still falling |

### NH₃

| Started | Ended | Energy (eV) | E_slab (eV) | Adsorption energy (eV) | Its bonds (Å) | Closest contacts (Å) | Height (Å) | Face's largest move (Å) | Counts |
| --- | --- | --- | --- | --- | --- | --- | --- | --- | --- |
| whole | whole | −347.9302 | −326.0623 | −1.091 | N–H 1.01, N–H 1.02, N–H 1.02 | N–Ca 2.52, H–Br 2.75 | −0.64 | 0.63 | yes |
| whole | whole | −347.9267 | −326.0623 | −1.088 | N–H 1.01, N–H 1.01, N–H 1.02 | N–Ca 2.54, H–O 2.67 | −0.59 | 0.64 | yes |
| whole | whole | −347.9155 | −326.0623 | −1.076 | N–H 1.01, N–H 1.01, N–H 1.02 | N–Ca 2.51, H–Br 2.57 | −0.68 | 0.67 | yes |
| whole | whole | −347.9059 | −326.0623 | −1.067 | N–H 1.01, N–H 1.01, N–H 1.03 | H–O 1.89, N–Ca 2.54 | 1.75 | 0.21 | yes |
| whole | whole | −347.8573 | −326.0623 | −1.018 | N–H 1.01, N–H 1.01, N–H 1.03 | H–O 1.94, N–Ca 2.53 | 2.19 | 0.17 | yes |
| whole | whole | −347.8521 | −326.0623 | −1.013 | N–H 1.01, N–H 1.01, N–H 1.03 | H–O 1.94, N–Ca 2.53 | 2.18 | 0.49 | yes |
| whole | whole | −347.8434 | −326.0623 | −1.004 | N–H 1.01, N–H 1.01, N–H 1.01 | N–Ca 2.54, H–Ca 3.03 | 0.18 | 0.19 | yes |
| whole | whole | −347.8415 | −326.0623 | −1.002 | N–H 1.01, N–H 1.01, N–H 1.01 | N–Ca 2.55, H–Ca 2.99 | 0.03 | 0.21 | yes |
| whole | whole | −347.8388 | −326.0623 | −1.000 | N–H 1.01, N–H 1.01, N–H 1.01 | N–Ca 2.56, H–Br 2.98 | −0.06 | 0.35 | yes |
| whole | whole | −347.8294 | −326.0623 | −0.990 | N–H 1.01, N–H 1.01, N–H 1.02 | N–Ca 2.55, H–Ca 2.96 | 0.09 | 0.14 | yes |
| whole | whole | −347.6227 | −326.0623 | −0.784 | N–H 1.01, N–H 1.01, N–H 1.01 | H–O 2.45, N–Ca 2.57 | −0.44 | 1.05 | yes, though still falling |
| whole | whole | −347.4774 | −326.0623 | −0.638 | N–H 1.01, N–H 1.01, N–H 1.02 | H–O 2.08, N–Ca 2.55 | 0.68 | 1.26 | yes |
| whole | whole | −347.3615 | −326.0623 | −0.522 | N–H 1.01, N–H 1.01, N–H 1.03 | H–O 1.86, N–O 2.88 | 2.54 | 0.20 | yes |
| whole | whole | −347.3570 | −326.0623 | −0.518 | N–H 1.01, N–H 1.01, N–H 1.02 | H–O 1.93, N–O 2.93 | 2.57 | 0.19 | yes |

For the most strongly bound try, H₂O, split, E = −343.5107 − (−326.0623) − (−15.3019) = −2.146 eV. The whole search took 9 minutes on a machine with 60 CPU cores.

## Result

| Molecule | PET-MAD (eV) | Closest contacts (Å) |
| --- | --- | --- |
| H₂O, split | −2.15 | H–O 0.96, O–Ga 2.10 |
| NH₃ | −1.09 | N–Ca 2.52, H–Br 2.75 |
| H₂O | −1.08 | H–O 1.62, O–Ca 2.41 |
| CO₂ | −0.65 | O–Ca 2.55, C–Br 3.31 |
| CO | −0.50 | C–Ca 2.80, O–Ca 3.92 |

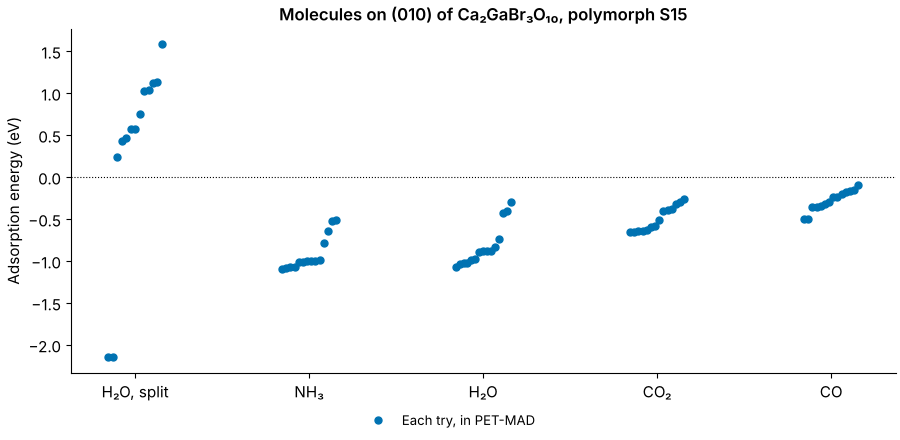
The adsorption energy at the end of each try that counts. Below zero the molecule is bound.

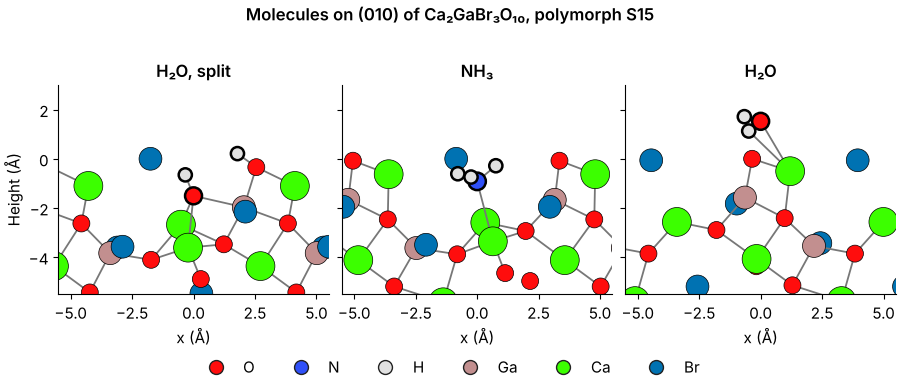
The geometries of the most strongly bound molecules in PET-MAD, seen along y, with a slice of the slab 7.2 Å deep. The molecule's atoms have heavy outlines and are drawn in front, and heights are from the face's outermost atom, which can lie outside the slice.

## Limits

These are static energies at 0 K for one molecule in each cell, with no zero-point energy or entropy. No barrier to splitting was calculated, and a search from random starts can miss the lowest site. Molecules with a spin, such as O₂, were left out, as PET-MAD has none. CO₂ was only started straight, and its lowest try stayed nearly so. Bent and bonded to the face, it might bind far more strongly. Under H₂O, split, an atom of the face moves 1.1 Å. No try has a value in DFT, so these have no error bar.

## Warnings and later runs

These are from the report's output for this calculation, and apply here too.

PET-MAD usually overbinds CO₂. On other faces, DFT bound it more weakly in 95% of 257 checks, by a median of 0.15 eV, or 28%.
